# Isotope shifts of the vibrations: Ba12Zr2Ti2Si3Ge3Pb2O36, polymorph F1

The nominal charges in Ba12Zr2Ti2Si3Ge3Pb2O36 are Ba +2, Zr +4, Ti +4, Si +4, Ge +4, Pb +4 and O -2.

The state of this polymorph that was run is F1-1.

The modes are from r²SCAN+rVV10, in our DFT code.

Changing an isotope changes the masses and leaves the force constants alone, so the shifts show which atoms each line belongs to. The dynamical matrix was built again from the force constants that were calculated for the vibrations at Γ, with each of the elements below in turn given another mass, and modes were paired by the overlap of their eigenvectors. A star marks a pair whose squared overlap is under 0.7, where the new mass mixes neighbouring modes and the shift means little. The masses are physical constants.

| Element | Usual mass (amu) | Substituted mass (amu) |
| --- | --- | --- |
| O | 15.999 | 17.999 |
| Si | 28.085 | 29.974 |
| Ti | 47.867 | 49.945 |
| Ge | 72.630 | 75.921 |
| Ba | 137.327 | 133.905 |

| cm⁻¹ | Symmetry | O's share (%), and shift with ¹⁸O (cm⁻¹) | Si's share (%), and shift with ³⁰Si (cm⁻¹) | Ti's share (%), and shift with ⁵⁰Ti (cm⁻¹) | Ge's share (%), and shift with ⁷⁶Ge (cm⁻¹) | Ba's share (%), and shift with ¹³⁴Ba (cm⁻¹) |
| --- | --- | --- | --- | --- | --- | --- |
| 51.4 | A | 65, -2.04 | 3, -0.05 | 1, -0.02 | 4, -0.05 | 25, 0.16 |
| 54.3 | A | 11, -0.32 | 0, 0.00 | 0, 0.00 | 1, -0.01 | 84, 0.58 |
| 58.7 | A | 13, -0.49 | 1, -0.02 | 1, -0.01 | 0, -0.01 | 83, 0.62 |
| 65.3 | A | 10, -0.42 | 1, -0.01 | 6, -0.09 | 3, -0.05 | 75, 0.61 |
| 66.1 | A | 8, -0.37 | 0, -0.01 | 2, -0.03 | 2, -0.04 | 85, 0.71 |
| 67.9 | A | 14, -0.58 | 1, -0.01 | 4, -0.06 | 3, -0.05 | 76, 0.65 |
| 73.6 | A | 10, -0.44 | 0, 0.00 | 0, 0.00 | 0, -0.01 | 88, 0.83 |
| 76.7 | A | 10, -0.57 | 1, -0.02 | 3, -0.05 | 2, -0.03 | 84, 0.80 |
| 78.6 | A | 15, -0.83 | 1, -0.01 | 3, -0.06 | 3, -0.06 | 75, 0.74 |
| 78.9 | A | 11, -0.53 | 1, -0.03 | 2, -0.03 | 4, -0.07 | 77, 0.77 |
| 79.7 | A | 14, -0.58 | 0, -0.01 | 4, -0.07 | 2, -0.04 | 75, 0.77 |
| 83.0 | A | 8, -0.43 | 1, -0.02 | 1, -0.01 | 2, -0.04 | 85, 0.89 |
| 84.4 | A | 6, -0.34 | 1, -0.02 | 1, -0.02 | 1, -0.02 | 87, 0.93 |
| 85.8 | A | 5, -0.28 | 0, -0.01 | 1, -0.02 | 3, -0.06 | 84, 0.92 |
| 86.2 | A | 4, -0.25 | 0, -0.01 | 1, -0.01 | 1, -0.02 | 92, 1.00 |
| 87.3 | A | 8, -0.47 | 1, -0.02 | 1, -0.01 | 1, -0.02 | 71, 0.79 |
| 88.3 | A | 5, -0.29 | 0, -0.01 | 1, -0.02 | 2, -0.04 | 85, 0.95 |
| 90.1 | A | 8, -0.45 | 0, -0.01 | 3, -0.05 | 2, -0.04 | 83, 0.95 |
| 92.8 | A | 9, -0.57 | 0, -0.01 | 0, -0.01 | 2, -0.03 | 64, 0.75 |
| 95.8 | A | 19, -1.23 | 1, -0.02 | 0, -0.01 | 5, -0.11 | 73, 0.88 |
| 97.1 | A | 9, -0.58 | 0, -0.01 | 1, -0.03 | 3, -0.06 | 80, 0.97 |
| 97.8 | A | 7, -0.41 | 0, -0.01 | 0, 0.00 | 3, -0.07 | 72, 0.89 |
| 98.8 | A | 6, -0.37 | 1, -0.03 | 0, -0.01 | 1, -0.02 | 80, 1.00 |
| 99.6 | A | 6, -0.39 | 0, -0.01 | 1, -0.01 | 2, -0.06 | 87, 1.10 |
| 100.6 | A | 9, -0.60 | 1, -0.04 | 0, 0.00 | 2, -0.04 | 79, 1.00 |
| 103.9 | A | 12, -0.79 | 1, -0.02 | 0, -0.01 | 2, -0.05 | 84, 1.10 |
| 106.1 | A | 30, -1.99 | 1, -0.03 | 3, -0.07 | 2, -0.05 | 62, 0.82 |
| 107.6 | A | 7, -0.45 | 1, -0.03 | 0, -0.01 | 3, -0.07 | 84, 1.14 |
| 108.6 | A | 7, -0.48 | 1, -0.03 | 1, -0.01 | 3, -0.07 | 82, 1.13 |
| 111.0 | A | 5, -0.37 | 0, -0.01 | 0, -0.01 | 2, -0.04 | 91, 1.26 |
| 112.9 | A | 13, -1.09 | 1, -0.04 | 0, -0.01 | 4, -0.11 | 63, 0.83 |
| 114.1 | A | 14, -1.03 | 2, -0.07 | 0, -0.01 | 1, -0.04 | 64, 1.00 |
| 115.6 | A | 6, -0.49 | 0, -0.01 | 3, -0.08 | 2, -0.05 | 72, 1.05 |
| 116.4 | A | 14, -1.07 | 0, -0.02 | 1, -0.02 | 1, -0.02 | 44, 0.65 |
| 119.2 | A | 8, -0.63 | 1, -0.03 | 0, -0.01 | 1, -0.02 | 83, 1.26 |
| 122.6 | A | 32, -2.24 | 1, -0.02 | 1, -0.04 | 7, -0.19 | 52, 0.82 |
| 123.9 | A | 53, -3.86 | 1, -0.03 | 1, -0.02 | 7, -0.21 | 17, 0.25 |
| 124.9 | A | 24, -1.63 | 1, -0.04 | 1, -0.05 | 7, -0.17 | 57, 0.95 |
| 125.0 | A | 28, -2.38 | 1, -0.04 | 2, -0.05 | 16, -0.46 | 24, 0.34 |
| 128.1 | A | 34, -2.97* | 3, -0.13 | 1, -0.02 | 7, -0.21 | 32, 0.52 |
| 128.4 | A | 30, -2.05 | 1, -0.05 | 2, -0.05 | 3, -0.09 | 44, 0.73 |
| 130.9 | A | 31, -2.09 | 1, -0.07 | 3, -0.09 | 2, -0.07 | 47, 0.80 |
| 136.5 | A | 57, -4.21 | 2, -0.08 | 2, -0.04 | 2, -0.08 | 24, 0.43 |
| 141.8 | A | 23, -2.62* | 2, -0.11 | 0, -0.01 | 2, -0.08 | 49, 0.89 |
| 144.5 | A | 38, -3.08 | 1, -0.04 | 2, -0.07 | 14, -0.50 | 35, 0.63 |
| 144.9 | A | 52, -4.33 | 2, -0.10 | 4, -0.12 | 9, -0.32 | 25, 0.51 |
| 148.2 | A | 65, -5.24 | 3, -0.15 | 2, -0.07 | 9, -0.33 | 15, 0.29 |
| 150.5 | A | 41, -3.91* | 2, -0.08 | 4, -0.12 | 24, -0.75 | 18, 0.36 |
| 153.6 | A | 62, -5.25 | 1, -0.06 | 3, -0.12 | 6, -0.21 | 23, 0.46 |
| 156.2 | A | 38, -4.06* | 0, -0.03 | 7, -0.25 | 4, -0.15 | 28, 0.56 |
| 157.4 | A | 49, -4.41 | 1, -0.04 | 2, -0.08 | 16, -0.57 | 25, 0.49 |
| 161.0 | A | 54, -4.99 | 5, -0.26 | 3, -0.11 | 10, -0.37 | 13, 0.26 |
| 162.5 | A | 52, -5.22 | 2, -0.12 | 2, -0.09 | 14, -0.53 | 16, 0.34 |
| 165.1 | A | 62, -5.88 | 2, -0.12 | 5, -0.19 | 9, -0.32 | 9, 0.19 |
| 170.0 | A | 56, -5.89 | 1, -0.09 | 10, -0.38 | 8, -0.31 | 13, 0.29 |
| 170.8 | A | 60, -6.11 | 6, -0.35 | 7, -0.28 | 8, -0.29 | 11, 0.24 |
| 173.0 | A | 57, -5.89 | 1, -0.09 | 4, -0.15 | 23, -0.88 | 10, 0.22 |
| 175.7 | A | 73, -7.22 | 4, -0.24 | 5, -0.21 | 6, -0.21 | 8, 0.17 |
| 176.2 | A | 47, -4.90 | 2, -0.11 | 17, -0.60 | 12, -0.46 | 10, 0.23 |
| 177.4 | A | 66, -6.91 | 4, -0.24 | 4, -0.15 | 5, -0.18 | 10, 0.24 |
| 179.7 | A | 63, -6.57 | 4, -0.23 | 5, -0.19 | 9, -0.38 | 8, 0.19 |
| 181.7 | A | 74, -7.48 | 3, -0.19 | 4, -0.20 | 3, -0.10 | 7, 0.15 |
| 183.4 | A | 58, -6.26 | 4, -0.23 | 9, -0.33 | 9, -0.37 | 6, 0.15 |
| 186.2 | A | 70, -8.40* | 1, -0.09 | 5, -0.21 | 12, -0.54 | 7, 0.16 |
| 186.9 | A | 70, -6.59* | 3, -0.20 | 4, -0.16 | 4, -0.14 | 5, 0.13 |
| 191.3 | A | 75, -8.22 | 3, -0.20 | 3, -0.11 | 10, -0.44 | 5, 0.13 |
| 194.3 | A | 74, -8.26 | 3, -0.21 | 8, -0.33 | 6, -0.27 | 5, 0.14 |
| 194.5 | A | 78, -8.65 | 4, -0.24 | 5, -0.20 | 5, -0.18 | 3, 0.07 |
| 198.9 | A | 65, -7.39 | 6, -0.45 | 6, -0.27 | 8, -0.34 | 4, 0.11 |
| 199.6 | A | 74, -8.62 | 2, -0.10 | 7, -0.33 | 5, -0.24 | 6, 0.17 |
| 203.2 | A | 72, -8.43 | 5, -0.46 | 6, -0.27 | 4, -0.21 | 6, 0.15 |
| 204.0 | A | 71, -8.29 | 6, -0.31 | 8, -0.29 | 6, -0.23 | 7, 0.19 |
| 209.8 | A | 71, -8.73 | 2, -0.11 | 3, -0.11 | 12, -0.58 | 4, 0.10 |
| 212.3 | A | 81, -10.07 | 4, -0.26 | 1, -0.05 | 4, -0.20 | 4, 0.10 |
| 219.8 | A | 73, -10.31* | 3, -0.28 | 2, -0.08 | 13, -0.34* | 2, 0.06 |
| 220.0 | A | 67, -7.69* | 3, -0.15 | 2, -0.08 | 22, -1.35* | 4, 0.14 |
| 224.5 | A | 76, -10.06 | 4, -0.33 | 3, -0.14 | 8, -0.37 | 2, 0.06 |
| 228.4 | A | 78, -10.18 | 5, -0.40 | 3, -0.15 | 5, -0.25 | 2, 0.05 |
| 229.9 | A | 74, -10.38 | 6, -0.49 | 1, -0.06 | 8, -0.45 | 2, 0.07 |
| 231.4 | A | 77, -10.32 | 5, -0.41 | 2, -0.10 | 5, -0.25 | 1, 0.03 |
| 233.2 | A | 76, -10.14 | 5, -0.38 | 2, -0.08 | 8, -0.37 | 2, 0.05 |
| 236.1 | A | 75, -10.22 | 5, -0.41 | 2, -0.09 | 5, -0.22 | 2, 0.06 |
| 238.9 | A | 81, -11.15 | 6, -0.48 | 1, -0.07 | 4, -0.21 | 1, 0.04 |
| 241.8 | A | 76, -10.79 | 13, -1.05 | 2, -0.12 | 1, -0.05 | 3, 0.08 |
| 243.9 | A | 72, -10.24 | 6, -0.49 | 3, -0.14 | 8, -0.42 | 2, 0.06 |
| 249.7 | A | 61, -9.08 | 4, -0.30 | 5, -0.27 | 8, -0.42 | 2, 0.06 |
| 252.4 | A | 63, -8.88 | 1, -0.08 | 1, -0.03 | 1, -0.07 | 3, 0.10 |
| 256.5 | A | 66, -10.32 | 10, -0.82 | 7, -0.38 | 7, -0.40 | 1, 0.03 |
| 261.6 | A | 85, -12.77 | 1, -0.05 | 1, -0.04 | 6, -0.33 | 1, 0.04 |
| 265.4 | A | 78, -11.73* | 1, -0.09 | 2, -0.10 | 6, -0.35 | 1, 0.04 |
| 266.0 | A | 83, -13.17* | 2, -0.15 | 1, -0.06 | 3, -0.13 | 1, 0.03 |
| 267.5 | A | 78, -12.76 | 2, -0.17 | 3, -0.20 | 3, -0.18 | 1, 0.04 |
| 269.0 | A | 76, -11.29 | 1, -0.07 | 2, -0.14 | 2, -0.09 | 1, 0.04 |
| 274.3 | A | 57, -9.17 | 2, -0.22 | 3, -0.18 | 7, -0.43 | 0, 0.02 |
| 278.4 | A | 75, -12.77 | 2, -0.20 | 2, -0.12 | 7, -0.43 | 1, 0.05 |
| 281.8 | A | 69, -9.09* | 3, -0.30 | 2, -0.15 | 1, -0.08 | 1, 0.05 |
| 282.4 | A | 76, -12.93* | 2, -0.16 | 1, -0.07 | 1, -0.08 | 1, 0.03 |
| 284.0 | A | 80, -12.99 | 3, -0.27 | 2, -0.15 | 2, -0.11 | 1, 0.04 |
| 288.7 | A | 84, -13.06 | 1, -0.08 | 0, -0.01 | 2, -0.11 | 1, 0.04 |
| 291.4 | A | 76, -12.65 | 0, -0.02 | 4, -0.22 | 0, -0.03 | 1, 0.05 |
| 297.9 | A | 85, -14.53 | 1, -0.12 | 3, -0.24 | 8, -0.52 | 0, 0.01 |
| 305.3 | A | 82, -14.71* | 1, -0.10 | 5, -0.20* | 9, -0.60 | 1, 0.05 |
| 305.6 | A | 79, -14.27* | 1, -0.10 | 9, -0.78* | 7, -0.45 | 1, 0.04 |
| 310.9 | A | 86, -15.25 | 2, -0.16 | 6, -0.43 | 3, -0.23 | 1, 0.02 |
| 312.6 | A | 65, -11.66 | 1, -0.10 | 24, -1.48 | 3, -0.20 | 0, 0.02 |
| 316.8 | A | 60, -11.47 | 2, -0.24 | 22, -1.51 | 4, -0.28 | 1, 0.05 |
| 318.1 | A | 83, -15.17 | 1, -0.13 | 4, -0.25 | 5, -0.32 | 1, 0.03 |
| 324.8 | A | 84, -15.11* | 2, -0.19 | 2, -0.14 | 7, -0.55 | 1, 0.03 |
| 326.5 | A | 88, -17.41* | 0, -0.05 | 7, -0.49 | 4, -0.28 | 0, 0.02 |
| 328.4 | A | 90, -16.53 | 2, -0.17 | 2, -0.17 | 3, -0.22 | 0, 0.02 |
| 331.2 | A | 86, -15.89 | 1, -0.08 | 7, -0.43 | 4, -0.31 | 1, 0.03 |
| 332.1 | A | 75, -14.05 | 1, -0.13 | 13, -0.84 | 9, -0.65 | 0, 0.02 |
| 336.4 | A | 81, -15.04 | 1, -0.13 | 8, -0.53 | 8, -0.56 | 1, 0.03 |
| 347.5 | A | 76, -15.06 | 1, -0.13 | 7, -0.55 | 12, -0.92 | 1, 0.04 |
| 352.8 | A | 76, -16.17 | 1, -0.07 | 6, -0.46 | 12, -0.92 | 1, 0.03 |
| 353.8 | A | 75, -15.23 | 0, -0.05 | 7, -0.43 | 13, -1.01 | 1, 0.02 |
| 361.9 | A | 89, -17.70 | 1, -0.14 | 3, -0.22 | 5, -0.37 | 1, 0.03 |
| 366.0 | A | 83, -17.38 | 0, -0.06 | 4, -0.27 | 11, -0.84 | 1, 0.03 |
| 369.0 | A | 87, -18.27 | 1, -0.12 | 2, -0.13 | 7, -0.53 | 0, 0.02 |
| 375.0 | A | 84, -17.82* | 1, -0.11 | 4, -0.31 | 8, -0.61 | 1, 0.02 |
| 376.6 | A | 89, -18.18* | 1, -0.11 | 4, -0.34 | 4, -0.33 | 0, 0.02 |
| 383.9 | A | 82, -17.64 | 2, -0.21 | 6, -0.46 | 9, -0.77 | 1, 0.04 |
| 388.4 | A | 85, -18.83 | 2, -0.28 | 2, -0.22 | 7, -0.68 | 1, 0.05 |
| 390.7 | A | 79, -17.82 | 1, -0.19 | 4, -0.33 | 11, -0.86 | 1, 0.03 |
| 397.5 | A | 88, -19.59 | 3, -0.43 | 4, -0.35 | 3, -0.29 | 1, 0.03 |
| 403.0 | A | 76, -17.28 | 5, -0.75 | 10, -0.86 | 5, -0.47 | 1, 0.04 |
| 406.6 | A | 81, -18.59 | 4, -0.55 | 4, -0.32 | 7, -0.63 | 1, 0.06 |
| 414.4 | A | 77, -19.73* | 4, -0.56 | 6, -0.52 | 7, -0.73 | 1, 0.05 |
| 416.3 | A | 78, -17.23* | 3, -0.40 | 6, -0.48 | 8, -0.66 | 1, 0.04 |
| 421.1 | A | 83, -19.06* | 4, -0.58 | 7, -0.60 | 4, -0.39 | 1, 0.03 |
| 424.5 | A | 91, -21.90 | 1, -0.16 | 2, -0.14 | 4, -0.33 | 1, 0.03 |
| 433.0 | A | 94, -23.14 | 2, -0.30 | 1, -0.10 | 1, -0.13 | 0, 0.02 |
| 440.0 | A | 87, -21.68 | 3, -0.42 | 2, -0.19 | 6, -0.56 | 1, 0.05 |
| 458.3 | A | 70, -18.33 | 28, -4.14 | 1, -0.07 | 0, -0.04 | 1, 0.03 |
| 463.3 | A | 67, -18.01 | 30, -4.54 | 0, 0.00 | 0, -0.03 | 1, 0.04 |
| 468.2 | A | 75, -20.44 | 24, -3.68 | 0, -0.01 | 0, -0.01 | 1, 0.03 |
| 476.1 | A | 74, -20.89 | 22, -3.48 | 1, -0.14 | 1, -0.05 | 1, 0.04 |
| 477.9 | A | 71, -19.10 | 24, -3.61 | 1, -0.14 | 1, -0.05 | 1, 0.04 |
| 496.8 | A | 96, -27.15 | 1, -0.11 | 2, -0.25 | 0, 0.00 | 0, 0.00 |
| 507.4 | A | 78, -22.98 | 21, -3.55 | 0, -0.03 | 0, -0.02 | 0, 0.03 |
| 521.8 | A | 87, -26.52 | 4, -1.04 | 7, -0.74 | 1, -0.06 | 0, 0.03 |
| 524.3 | A | 59, -18.03 | 40, -6.98 | 0, -0.01 | 0, -0.03 | 0, 0.02 |
| 529.3 | A | 63, -19.11 | 34, -5.27 | 0, -0.04 | 0, -0.02 | 0, 0.03 |
| 542.4 | A | 57, -18.18 | 38, -6.60 | 1, -0.08 | 0, -0.01 | 0, 0.02 |
| 561.4 | A | 97, -31.00 | 0, -0.01 | 0, -0.03 | 0, -0.02 | 0, 0.00 |
| 568.2 | A | 88, -28.45 | 1, -0.15 | 8, -0.98 | 1, -0.15 | 0, 0.03 |
| 581.3 | A | 96, -31.86 | 0, -0.03 | 0, -0.04 | 1, -0.11 | 0, 0.00 |
| 601.1 | A | 93, -31.81 | 2, -0.41 | 3, -0.31 | 0, -0.02 | 0, 0.01 |
| 624.7 | A | 92, -32.83 | 2, -0.36 | 3, -0.39 | 2, -0.31 | 0, 0.02 |
| 646.2 | A | 91, -33.67 | 0, -0.03 | 1, -0.17 | 7, -1.06 | 0, 0.00 |
| 648.0 | A | 92, -33.84 | 1, -0.15 | 1, -0.21 | 6, -0.82 | 0, 0.00 |
| 669.7 | A | 93, -35.40 | 0, -0.08 | 0, -0.06 | 6, -0.93 | 0, 0.00 |
| 675.9 | A | 92, -35.92 | 0, -0.01 | 3, -0.76 | 4, -0.62 | 0, 0.00 |
| 679.9 | A | 83, -31.87 | 1, -0.19 | 12, -1.46 | 4, -0.60 | 0, 0.01 |
| 702.6 | A | 84, -33.30 | 1, -0.14 | 10, -1.46 | 5, -0.71 | 0, 0.01 |
| 718.0 | A | 75, -30.46 | 1, -0.22 | 22, -3.33 | 2, -0.26 | 0, 0.02 |
| 748.4 | A | 84, -35.59 | 12, -2.87 | 0, -0.05 | 4, -0.69 | 0, 0.00 |
| 760.5 | A | 81, -35.01 | 4, -1.06 | 5, -0.89 | 10, -1.66 | 0, 0.00 |
| 769.1 | A | 83, -36.92 | 1, -0.14 | 2, -0.29 | 14, -2.48 | 0, 0.01 |
| 775.3 | A | 84, -38.03 | 3, -0.83 | 3, -0.46 | 9, -1.52 | 0, 0.00 |
| 785.6 | A | 87, -38.89 | 0, -0.09 | 6, -0.98 | 6, -1.11 | 0, 0.00 |
| 798.6 | A | 86, -38.82 | 3, -0.79 | 1, -0.24 | 9, -1.50 | 0, 0.01 |
| 803.6 | A | 87, -40.02 | 4, -1.18 | 5, -0.76 | 4, -0.63 | 0, 0.01 |
| 806.7 | A | 89, -40.05 | 1, -0.03 | 2, -0.35 | 7, -1.19 | 0, 0.01 |
| 813.0 | A | 70, -32.95 | 30, -7.74 | 0, -0.06 | 0, -0.01 | 0, 0.00 |
| 822.0 | A | 82, -37.48 | 7, -1.86 | 5, -0.88 | 5, -0.89 | 0, 0.01 |
| 843.3 | A | 78, -39.27* | 21, -5.75 | 0, -0.07 | 1, -0.14 | 0, 0.01 |
| 845.4 | A | 84, -40.44 | 14, -3.70 | 1, -0.12 | 0, -0.08 | 0, 0.01 |
| 856.4 | A | 76, -33.59* | 22, -6.49 | 1, -0.09 | 0, -0.04 | 0, 0.01 |
| 862.3 | A | 87, -47.50* | 12, -3.61 | 0, -0.03 | 1, -0.11 | 0, 0.01 |
| 872.6 | A | 89, -43.45 | 9, -2.54 | 0, -0.02 | 1, -0.25 | 0, 0.01 |
| 880.0 | A | 84, -41.52 | 15, -4.36* | 0, 0.00 | 1, -0.16 | 0, 0.01 |
| 881.1 | A | 83, -38.64 | 16, -3.33 | 0, 0.00 | 0, -0.03 | 0, 0.01 |
| 891.9 | A | 76, -36.15 | 23, -5.76 | 0, -0.02 | 1, -0.12 | 0, 0.01 |
| 991.9 | A | 52, -28.87 | 47, -14.80 | 0, -0.04 | 0, -0.01 | 0, 0.01 |
| 1007.8 | A | 52, -29.11 | 48, -15.34 | 0, 0.00 | 0, -0.01 | 0, 0.01 |
| 1022.6 | A | 52, -29.59 | 48, -15.54 | 0, -0.01 | 0, -0.01 | 0, 0.01 |

For a small change of mass, or a mode that the element dominates, and unless the mode mixes with a near one of its own symmetry, a shift is close to ω[√(1 − s(1 − m/m′)) − 1], where m and m′ are the two masses and s is the element's share of the kinetic energy. That is exact for a diatomic molecule, and for any mode to first order in the change of mass. For the mode at 873 cm⁻¹ (A) with ¹⁸O that is 872.6 × [√(1 − 0.888 × 0.1111) − 1] = -44.16 cm⁻¹, against -43.45 from the whole matrix. The shifts are harmonic, and leave out the change of volume and the disorder of a mixture of isotopes.

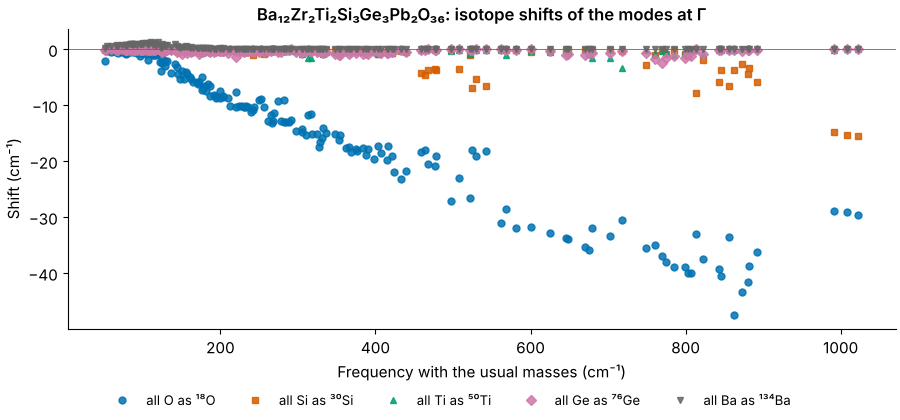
How far each real mode at Γ of polymorph F1 of Ba12Zr2Ti2Si3Ge3Pb2O36 moves when all atoms of one element are given another isotope's mass.
